# The orderings of YbTi6CoSbAuF36 on framework F3

The nominal charges in YbTi6CoSbAuF36 are Yb +3, Ti +4, Co +3, Sb +3, Au +3 and F -1. This lists ways in which its elements can be arranged on one framework, each relaxed, atoms and cell together. These energies come from a learned interatomic potential, not from DFT, and are for static structures at zero pressure.

Framework F3 was taken from state S7. In its cell of 46 atoms, Ti, Co, Sb, Yb and Au share sites, which gives 5040 arrangements. With the shared sites taken as alike it has space group P1, and 1 symmetry operations map the cell on itself. 540 distinct ones were relaxed. A lattice cluster expansion proposed most of them, by importance sampling, but every energy is the potential's own. In 251 the atoms left the framework as they relaxed.

The mean cell, in Å and degrees: a 5.164, b 10.961, c 12.745, α 113.7, β 100.2, γ 94.4
Its other atoms, in fractional coordinates:
F 0.396 0.062 0.584
F 0.112 0.505 0.186
F 0.188 0.475 0.380
F 0.170 0.264 0.188
F 0.225 0.457 0.976
F 0.397 0.980 0.359
F 0.362 0.939 0.924
F 0.784 0.988 0.222
F 0.622 0.807 0.026
F 0.290 0.961 0.134
F 0.863 0.981 0.978
F 0.602 0.128 0.112
F 0.585 0.602 0.334
F 0.322 0.473 0.585
F 0.090 0.247 0.567
F 0.432 0.304 0.803
F 0.942 0.735 0.216
F 0.657 0.853 0.515
F 0.912 0.756 0.766
F 0.108 0.215 0.376
F 0.064 0.686 0.975
F 0.206 0.171 0.913
F 0.175 0.947 0.716
F 0.521 0.392 0.128
F 0.825 0.459 0.698
F 0.704 0.989 0.754
F 0.643 0.367 0.344
F 0.452 0.731 0.638
F 0.944 0.993 0.422
F 0.414 0.706 0.185
F 0.575 0.242 0.494
F 0.128 0.793 0.474
F 0.746 0.506 0.007
F 0.474 0.636 0.803
F 0.815 0.551 0.557
F 0.740 0.237 0.955
The shared sites:
1 0.087 0.621 0.078
2 0.484 0.335 0.952
3 0.411 0.897 0.614
4 0.362 0.421 0.258
5 0.639 0.604 0.692
6 0.261 0.119 0.453
7 0.032 0.984 0.867
8 0.575 0.965 0.086
9 0.945 0.378 0.490
10 0.746 0.800 0.349

Each line gives the elements on the shared sites in that order, the space group before relaxing if it isn't P1, the number of arrangements that symmetry makes the same as this one, the relaxed volume in Å³/atom, and the energy in meV per atom above the lowest state of YbTi6CoSbAuF36 that the search found. These are the 100 lowest of the 540, in no order.

Ti Ti Ti Sb Yb Ti Ti Ti Au Co, ×1, 14.14, +46.5, left the framework
Ti Ti Ti Ti Ti Ti Yb Sb Au Co, ×1, 14.03, +12.7
Ti Ti Ti Sb Ti Ti Co Ti Yb Au, ×1, 13.40, +29.7
Sb Ti Ti Ti Ti Ti Yb Ti Au Co, ×1, 13.86, +40.3
Ti Ti Yb Sb Ti Ti Ti Ti Co Au, ×1, 14.66, +48.9
Ti Ti Sb Ti Ti Ti Co Ti Au Yb, ×1, 13.91, +35.0
Ti Ti Ti Ti Sb Ti Co Ti Au Yb, ×1, 13.54, +20.6
Au Sb Ti Ti Ti Co Yb Ti Ti Ti, ×1, 13.49, +21.5, left the framework
Co Ti Ti Sb Yb Au Ti Ti Ti Ti, ×1, 13.53, +41.8, left the framework
Sb Ti Ti Ti Ti Ti Au Ti Co Yb, ×1, 13.95, +46.0
Ti Ti Ti Ti Ti Ti Au Sb Co Yb, ×1, 14.13, +8.7
Co Ti Au Ti Sb Ti Ti Ti Yb Ti, ×1, 15.42, +43.0, left the framework
Ti Ti Ti Ti Ti Ti Yb Sb Co Au, ×1, 14.16, +13.2
Yb Ti Ti Ti Ti Ti Au Sb Ti Co, ×1, 13.52, +38.7
Ti Ti Au Ti Ti Ti Co Sb Yb Ti, ×1, 13.92, +26.1
Au Sb Ti Ti Yb Ti Co Ti Ti Ti, ×1, 14.16, +30.2, left the framework
Yb Sb Ti Ti Ti Ti Co Ti Au Ti, ×1, 13.65, +35.6
Yb Ti Sb Ti Ti Co Au Ti Ti Ti, ×1, 13.33, +23.3, left the framework
Ti Ti Ti Ti Co Au Yb Ti Sb Ti, ×1, 14.08, +49.6, left the framework
Ti Sb Ti Ti Ti Ti Au Ti Co Yb, ×1, 13.85, +41.8
Ti Sb Ti Ti Ti Ti Yb Ti Co Au, ×1, 13.73, +46.0
Ti Ti Au Co Sb Yb Ti Ti Ti Ti, ×1, 14.12, +49.0, left the framework
Ti Ti Ti Ti Ti Co Au Sb Ti Yb, ×1, 13.96, +10.0, left the framework
Co Sb Yb Ti Ti Ti Ti Ti Au Ti, ×1, 15.40, +41.9, left the framework
Ti Sb Ti Ti Ti Ti Yb Ti Au Co, ×1, 13.92, +31.1
Sb Ti Ti Ti Yb Co Au Ti Ti Ti, ×1, 14.56, +43.4, left the framework
Ti Ti Yb Ti Ti Ti Co Sb Ti Au, ×1, 13.65, +44.4
Yb Ti Au Sb Co Ti Ti Ti Ti Ti, ×1, 13.49, +50.5, left the framework
Ti Ti Au Ti Sb Yb Co Ti Ti Ti, ×1, 13.67, +45.3, left the framework
Ti Ti Ti Ti Yb Ti Co Sb Ti Au, ×1, 13.56, +33.6
Yb Ti Au Ti Sb Ti Ti Ti Co Ti, ×1, 13.90, +42.9
Ti Ti Ti Ti Ti Sb Co Ti Au Yb, ×1, 13.79, +26.7
Ti Ti Ti Ti Sb Ti Yb Ti Co Au, ×1, 13.76, +41.2
Ti Ti Ti Ti Sb Ti Au Ti Co Yb, ×1, 13.72, +31.6
Ti Ti Sb Ti Ti Ti Yb Ti Au Co, ×1, 13.98, +35.8
Ti Ti Ti Sb Ti Au Co Ti Ti Yb, ×1, 13.41, +36.9
Ti Ti Ti Sb Ti Ti Au Ti Yb Co, ×1, 13.66, +46.2
Ti Ti Ti Ti Ti Ti Co Sb Au Yb, ×1, 13.63, +5.6
Ti Ti Ti Ti Sb Ti Yb Ti Au Co, ×1, 13.85, +28.4
Ti Ti Sb Ti Ti Ti Au Ti Co Yb, ×1, 14.15, +23.0, left the framework
Ti Ti Sb Ti Ti Ti Yb Ti Co Au, ×1, 14.06, +40.9
Yb Ti Sb Ti Ti Ti Au Ti Ti Co, ×1, 13.53, +40.0, left the framework
Yb Ti Ti Ti Ti Ti Co Sb Ti Au, ×1, 13.98, +41.7
Yb Ti Ti Ti Ti Co Au Sb Ti Ti, ×1, 13.96, +28.5, left the framework
Co Ti Ti Ti Sb Ti Ti Ti Au Yb, ×1, 14.27, +42.5
Co Sb Ti Ti Ti Ti Au Ti Yb Ti, ×1, 13.97, +25.6, left the framework
Ti Ti Sb Ti Ti Co Au Ti Ti Yb, ×1, 13.86, +24.9, left the framework
Ti Ti Ti Sb Au Ti Yb Ti Ti Co, ×1, 14.53, +35.0, left the framework
Ti Ti Sb Ti Ti Co Yb Ti Ti Au, ×1, 14.19, +34.9, left the framework
Ti Sb Ti Ti Ti Ti Co Ti Au Yb, ×1, 13.38, +35.6
Ti Ti Sb Yb Ti Ti Ti Ti Co Au, ×1, 15.10, +45.8, left the framework
Yb Ti Co Ti Ti Au Sb Ti Ti Ti, ×1, 14.71, +49.0, left the framework
Ti Ti Ti Ti Ti Sb Yb Ti Au Co, ×1, 13.79, +21.3, left the framework
Ti Ti Co Ti Sb Ti Ti Ti Au Yb, ×1, 14.57, +26.0
Ti Yb Ti Ti Ti Ti Co Sb Ti Au, ×1, 13.68, +41.3, left the framework
Ti Ti Ti Yb Ti Ti Co Sb Ti Au, ×1, 13.54, +35.4
Sb Ti Ti Ti Ti Ti Co Ti Yb Au, ×1, 13.24, +29.8
Ti Ti Sb Ti Ti Ti Au Ti Yb Co, ×1, 13.60, +44.5
Ti Ti Au Sb Ti Ti Ti Ti Co Yb, ×1, 14.12, +42.5
Ti Ti Ti Sb Ti Ti Yb Ti Au Co, ×1, 13.93, +22.2
Ti Ti Sb Ti Ti Au Co Ti Ti Yb, ×1, 14.06, +22.9, left the framework
Ti Ti Ti Ti Ti Ti Co Sb Yb Au, ×1, 13.61, +3.8
Ti Ti Ti Ti Sb Au Co Ti Ti Yb, ×1, 13.85, +38.1
Ti Ti Ti Sb Ti Ti Yb Ti Co Au, ×1, 13.48, +29.5
Ti Ti Yb Ti Ti Ti Ti Sb Au Co, ×1, 14.42, +44.5
Ti Ti Ti Ti Sb Ti Au Ti Yb Co, ×1, 13.60, +30.1
Ti Ti Co Sb Ti Ti Ti Ti Au Yb, ×1, 14.23, +38.9
Ti Ti Au Ti Ti Co Yb Sb Ti Ti, ×1, 14.28, +35.7
Ti Ti Ti Ti Ti Sb Au Ti Yb Co, ×1, 13.50, +41.6
Au Sb Yb Ti Ti Ti Ti Ti Co Ti, ×1, 14.68, +48.2
Yb Ti Ti Ti Sb Ti Ti Ti Au Co, ×1, 14.39, +31.3
Co Sb Ti Ti Ti Ti Yb Ti Au Ti, ×1, 13.86, +28.4, left the framework
Ti Ti Sb Ti Ti Yb Co Ti Ti Au, ×1, 14.56, +15.3, left the framework
Ti Sb Ti Ti Ti Ti Co Ti Yb Au, ×1, 13.39, +16.7
Ti Ti Ti Ti Ti Yb Au Sb Ti Co, ×1, 13.62, +24.7, left the framework
Ti Ti Ti Sb Ti Co Yb Ti Ti Au, ×1, 14.07, +35.2
Ti Ti Yb Ti Ti Au Co Sb Ti Ti, ×1, 14.27, +28.3, left the framework
Ti Ti Ti Yb Ti Ti Au Sb Ti Co, ×1, 13.56, +23.4, left the framework
Ti Ti Ti Sb Ti Yb Ti Ti Co Au, ×1, 14.40, +46.8
Ti Ti Yb Ti Sb Ti Ti Ti Au Co, ×1, 14.98, +36.1
Ti Ti Ti Ti Ti Ti Au Sb Yb Co, ×1, 13.89, +15.2
Ti Ti Ti Sb Ti Ti Co Ti Au Yb, ×1, 13.86, +31.8
Ti Ti Sb Ti Ti Ti Co Ti Yb Au, ×1, 13.25, +37.1
Yb Sb Ti Ti Ti Ti Ti Ti Au Co, ×1, 14.23, +35.5
Ti Ti Ti Ti Ti Au Co Sb Ti Yb, ×1, 14.27, +13.3
Ti Ti Ti Ti Sb Ti Co Ti Yb Au, ×1, 13.32, +43.0
Ti Ti Au Ti Ti Ti Ti Sb Yb Co, ×1, 13.94, +42.4
Yb Sb Ti Ti Ti Ti Ti Ti Co Au, ×1, 13.89, +46.5
Yb Ti Au Sb Ti Ti Ti Ti Co Ti, ×1, 13.86, +44.1
Ti Ti Co Ti Ti Ti Ti Sb Yb Au, ×1, 13.80, +34.3
Ti Ti Au Ti Sb Co Yb Ti Ti Ti, ×1, 13.89, +41.8, left the framework
Ti Ti Yb Ti Ti Sb Ti Ti Au Co, ×1, 15.29, +31.0
Ti Ti Au Ti Sb Ti Co Ti Ti Yb, ×1, 13.22, +50.4
Yb Ti Ti Sb Ti Ti Au Ti Co Ti, ×1, 13.79, +33.8, left the framework
Ti Ti Ti Ti Ti Sb Co Ti Yb Au, ×1, 13.46, +35.7
Ti Sb Ti Co Ti Ti Ti Yb Au Ti, ×1, 14.76, +40.1, left the framework
Ti Ti Sb Ti Ti Co Au Yb Ti Ti, ×1, 14.28, +30.0, left the framework
Ti Ti Ti Ti Ti Yb Co Sb Ti Au, ×1, 13.62, +39.2
Ti Ti Sb Ti Ti Yb Au Ti Ti Co, ×1, 14.60, +21.7, left the framework
Ti Sb Ti Ti Ti Ti Au Ti Yb Co, ×1, 13.65, +38.2

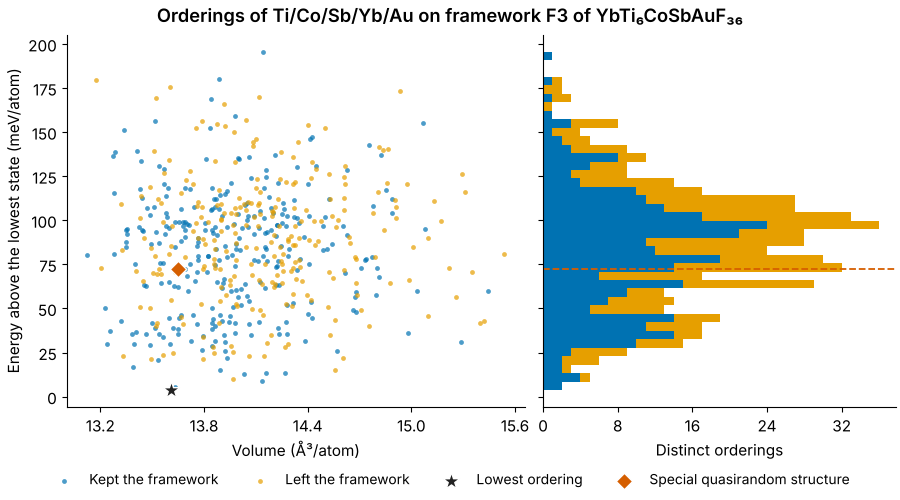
A sample of 540 orderings of Ti/Co/Sb/Yb/Au in the 46-atom cell of framework F3, weighted towards low energies, lies from +3.8 to +195.7 meV/atom once relaxed. The special quasirandom structure lies at +72.3. In 251 the atoms left the framework.
